# The orderings of RbMg2Tl4HgI10 on framework F3

The nominal charges in RbMg2Tl4HgI10 are Rb +1, Mg +2, Tl +1, Hg +1 and I -1. This lists ways in which its elements can be arranged on one framework, each relaxed, atoms and cell together. These energies come from a learned interatomic potential, not from DFT, and are for static structures at zero pressure.

Framework F3 was taken from state S19. In its cell of 36 atoms, Rb, Hg and Tl share sites, which gives 2970 arrangements. With the shared sites taken as alike it has space group P1, and 1 symmetry operations map the cell on itself. 547 distinct ones were relaxed. A lattice cluster expansion proposed most of them, by importance sampling, but every energy is the potential's own. In 173 the atoms left the framework as they relaxed.

The mean cell, in Å and degrees: a 10.689, b 10.597, c 12.720, α 89.8, β 89.5, γ 75.3
Its other atoms, in fractional coordinates:
Mg 0.990 0.982 0.761
Mg 0.991 0.984 0.268
Mg 0.493 0.478 0.779
Mg 0.460 0.440 0.178
I 0.095 0.080 0.928
I 0.561 0.214 0.264
I 0.424 0.742 0.774
I 0.889 0.876 0.428
I 0.001 0.471 0.509
I 0.988 0.475 0.006
I 0.486 0.980 0.516
I 0.503 0.982 0.018
I 0.254 0.924 0.269
I 0.729 0.048 0.772
I 0.227 0.550 0.255
I 0.753 0.423 0.767
I 0.933 0.246 0.257
I 0.390 0.380 0.616
I 0.604 0.585 0.100
I 0.048 0.717 0.757
I 0.392 0.371 0.948
I 0.598 0.580 0.424
I 0.888 0.882 0.101
I 0.094 0.082 0.598
The shared sites:
1 0.752 0.263 0.503
2 0.271 0.729 0.512
3 0.314 0.837 0.030
4 0.144 0.662 0.006
5 0.601 0.874 0.280
6 0.384 0.089 0.755
7 0.882 0.585 0.278
8 0.093 0.371 0.747
9 0.766 0.225 0.016
10 0.726 0.723 0.609
11 0.736 0.737 0.894
12 0.251 0.234 0.396

Each line gives the elements on the shared sites in that order, the space group before relaxing if it isn't P1, the number of arrangements that symmetry makes the same as this one, the relaxed volume in Å³/atom, and the energy in meV per atom above the lowest state of RbMg2Tl4HgI10 that the search found. These are the 100 lowest of the 547, in no order.

Tl Tl Hg Hg Tl Tl Rb Tl Tl Tl Rb Tl, ×1, 38.29, +14.8
Rb Tl Hg Hg Tl Rb Tl Tl Tl Tl Tl Tl, ×1, 38.05, +9.6
Tl Tl Hg Hg Tl Rb Tl Tl Tl Tl Tl Rb, ×1, 38.31, +11.7
Tl Tl Hg Hg Tl Tl Tl Rb Tl Rb Tl Tl, ×1, 38.38, +16.3
Tl Tl Tl Tl Hg Tl Hg Tl Rb Rb Tl Tl, ×1, 39.14, +30.2, left the framework
Tl Tl Hg Hg Rb Tl Tl Tl Tl Tl Rb Tl, ×1, 38.31, +14.7
Tl Tl Tl Tl Tl Tl Tl Rb Tl Hg Hg Rb, ×1, 40.08, +37.0, left the framework
Rb Rb Tl Tl Hg Tl Hg Tl Tl Tl Tl Tl, ×1, 39.23, +37.7, left the framework
Tl Rb Hg Hg Tl Tl Tl Tl Tl Tl Rb Tl, ×1, 38.08, +10.0
Rb Tl Tl Rb Tl Hg Tl Hg Tl Tl Tl Tl, ×1, 39.12, +38.4, left the framework
Rb Rb Tl Hg Tl Tl Tl Tl Tl Hg Tl Tl, ×1, 37.75, +35.5
Tl Rb Hg Hg Tl Tl Tl Tl Tl Rb Tl Tl, ×1, 38.11, +11.9
Tl Tl Rb Hg Tl Tl Hg Tl Tl Tl Rb Tl, ×1, 38.99, +26.0, left the framework
Rb Tl Tl Tl Tl Tl Rb Tl Tl Hg Hg Tl, ×1, 39.95, +36.7, left the framework
Tl Tl Tl Tl Tl Tl Hg Hg Rb Tl Tl Rb, ×1, 38.95, +35.9
Tl Rb Tl Tl Rb Tl Tl Tl Tl Hg Tl Hg, ×1, 39.11, +38.2
Tl Tl Tl Tl Hg Rb Hg Tl Tl Rb Tl Tl, ×1, 39.06, +36.7, left the framework
Tl Tl Hg Hg Tl Tl Rb Tl Tl Rb Tl Tl, ×1, 38.37, +16.8
Rb Rb Tl Hg Tl Tl Tl Tl Hg Tl Tl Tl, ×1, 37.93, +37.3
Tl Tl Hg Hg Tl Tl Tl Rb Tl Tl Rb Tl, ×1, 38.30, +14.4
Tl Rb Tl Tl Tl Tl Hg Hg Tl Rb Tl Tl, ×1, 39.10, +35.4
Rb Tl Hg Hg Tl Tl Tl Tl Rb Tl Tl Tl, ×1, 37.97, +6.6
Tl Tl Hg Hg Tl Tl Tl Tl Rb Tl Tl Rb, ×1, 38.19, +8.9
Tl Tl Hg Hg Rb Tl Tl Tl Tl Rb Tl Tl, ×1, 38.38, +16.7
Tl Tl Rb Hg Tl Rb Tl Hg Tl Tl Tl Tl, ×1, 38.72, +24.5, left the framework
Tl Tl Tl Rb Tl Tl Hg Hg Tl Rb Tl Tl, ×1, 39.41, +40.3, left the framework
Tl Tl Hg Hg Tl Rb Tl Tl Rb Tl Tl Tl, ×1, 38.25, +11.5
Tl Tl Hg Hg Rb Tl Tl Rb Tl Tl Tl Tl, ×1, 38.40, +14.7
Tl Tl Hg Hg Tl Tl Rb Rb Tl Tl Tl Tl, ×1, 38.38, +15.0
Tl Tl Tl Tl Hg Tl Hg Tl Tl Rb Tl Rb, ×1, 38.94, +32.2, left the framework
Tl Rb Tl Hg Tl Tl Hg Tl Tl Rb Tl Tl, ×1, 38.11, +39.9
Rb Tl Tl Tl Hg Tl Hg Tl Tl Rb Tl Tl, ×1, 38.98, +30.2, left the framework
Tl Rb Tl Tl Hg Tl Tl Tl Tl Hg Rb Tl, ×1, 39.09, +32.0, left the framework
Tl Tl Hg Rb Hg Tl Tl Tl Rb Tl Tl Tl, ×1, 38.62, +14.6, left the framework
Tl Tl Hg Hg Tl Tl Tl Tl Tl Rb Rb Tl, ×1, 38.27, +17.5
Tl Tl Tl Tl Tl Tl Tl Rb Rb Hg Hg Tl, ×1, 39.76, +38.7, left the framework
Tl Tl Rb Hg Tl Tl Tl Tl Tl Tl Hg Rb, ×1, 38.56, +15.6, left the framework
Tl Rb Hg Hg Tl Tl Tl Rb Tl Tl Tl Tl, ×1, 38.15, +9.7
Tl Rb Hg Hg Rb Tl Tl Tl Tl Tl Tl Tl, ×1, 38.16, +10.0
Tl Tl Tl Tl Hg Tl Tl Tl Rb Hg Tl Rb, ×1, 39.25, +28.9, left the framework
Tl Rb Hg Tl Tl Tl Tl Rb Tl Hg Tl Tl, ×1, 37.99, +40.7
Tl Rb Hg Hg Tl Tl Rb Tl Tl Tl Tl Tl, ×1, 38.14, +10.1
Tl Rb Tl Tl Tl Hg Tl Hg Tl Tl Tl Rb, ×1, 38.93, +30.8, left the framework
Rb Tl Rb Hg Tl Tl Tl Tl Hg Tl Tl Tl, ×1, 38.46, +38.4, left the framework
Tl Tl Hg Hg Rb Tl Rb Tl Tl Tl Tl Tl, ×1, 38.41, +15.6
Tl Tl Tl Tl Tl Hg Tl Hg Rb Rb Tl Tl, ×1, 39.15, +37.1, left the framework
Tl Tl Tl Tl Rb Hg Tl Hg Tl Tl Tl Rb, ×1, 38.79, +31.6, left the framework
Rb Tl Tl Tl Tl Hg Rb Hg Tl Tl Tl Tl, ×1, 38.99, +36.2, left the framework
Rb Tl Hg Hg Tl Tl Tl Tl Tl Tl Tl Rb, ×1, 37.98, +6.9
Tl Tl Rb Hg Tl Rb Hg Tl Tl Tl Tl Tl, ×1, 38.82, +24.7, left the framework
Tl Rb Tl Hg Tl Tl Rb Tl Tl Hg Tl Tl, ×1, 38.06, +40.7
Tl Tl Hg Tl Hg Tl Tl Tl Rb Tl Tl Rb, ×1, 38.03, +38.8
Tl Rb Hg Hg Tl Tl Tl Tl Rb Tl Tl Tl, ×1, 38.04, +7.2
Rb Tl Hg Hg Tl Tl Tl Tl Tl Rb Tl Tl, ×1, 38.05, +11.7
Tl Tl Hg Hg Tl Tl Tl Tl Tl Rb Tl Rb, ×1, 38.30, +13.7
Tl Tl Hg Hg Tl Rb Tl Rb Tl Tl Tl Tl, ×1, 38.37, +15.5
Tl Tl Hg Hg Rb Tl Tl Tl Rb Tl Tl Tl, ×1, 38.26, +11.6
Tl Tl Hg Hg Tl Tl Rb Tl Rb Tl Tl Tl, ×1, 38.24, +11.7
Tl Tl Tl Tl Hg Rb Hg Tl Rb Tl Tl Tl, ×1, 38.93, +30.8, left the framework
Rb Tl Tl Tl Tl Hg Tl Hg Rb Tl Tl Tl, ×1, 39.03, +31.5, left the framework
Rb Tl Hg Hg Tl Tl Tl Tl Tl Tl Rb Tl, ×1, 37.95, +9.8
Tl Tl Hg Hg Tl Tl Tl Tl Tl Tl Rb Rb, ×1, 38.20, +12.1
Tl Tl Hg Hg Tl Rb Rb Tl Tl Tl Tl Tl, ×1, 38.39, +14.9
Rb Tl Tl Tl Hg Tl Hg Tl Tl Tl Tl Rb, ×1, 38.92, +39.5, left the framework
Tl Tl Hg Hg Rb Rb Tl Tl Tl Tl Tl Tl, ×1, 38.40, +15.2
Tl Tl Tl Tl Rb Tl Hg Tl Tl Tl Hg Rb, ×1, 39.10, +40.0, left the framework
Tl Tl Hg Hg Tl Tl Tl Rb Rb Tl Tl Tl, ×1, 38.23, +11.5
Tl Rb Hg Hg Tl Rb Tl Tl Tl Tl Tl Tl, ×1, 38.17, +10.1
Rb Tl Hg Rb Tl Hg Tl Tl Tl Tl Tl Tl, ×1, 38.58, +20.9, left the framework
Tl Tl Tl Tl Rb Rb Hg Hg Tl Tl Tl Tl, ×1, 38.87, +40.5
Tl Rb Hg Hg Tl Tl Tl Tl Tl Tl Tl Rb, ×1, 38.09, +7.2
Rb Rb Hg Hg Tl Tl Tl Tl Tl Tl Tl Tl, ×1, 37.91, +4.7
Rb Tl Hg Hg Rb Tl Tl Tl Tl Tl Tl Tl, ×1, 38.06, +9.8
Rb Tl Hg Tl Tl Tl Tl Rb Tl Hg Tl Tl, ×1, 38.00, +40.7
Tl Rb Tl Rb Hg Tl Hg Tl Tl Tl Tl Tl, ×1, 39.40, +32.2, left the framework
Tl Tl Hg Hg Rb Tl Tl Tl Tl Tl Tl Rb, ×1, 38.33, +11.7
Tl Tl Hg Hg Tl Tl Tl Tl Rb Rb Tl Tl, ×1, 38.26, +13.5
Rb Rb Tl Tl Tl Tl Hg Hg Tl Tl Tl Tl, ×1, 38.72, +33.6
Tl Tl Hg Hg Tl Rb Tl Tl Tl Tl Rb Tl, ×1, 38.30, +14.6
Tl Tl Hg Hg Tl Tl Rb Tl Tl Tl Tl Rb, ×1, 38.31, +11.7
Rb Tl Hg Hg Tl Tl Rb Tl Tl Tl Tl Tl, ×1, 38.07, +10.0
Rb Rb Hg Tl Tl Tl Tl Tl Hg Tl Tl Tl, ×1, 37.94, +38.3
Tl Tl Tl Tl Hg Tl Hg Tl Rb Tl Tl Rb, ×1, 38.89, +26.7, left the framework
Tl Tl Hg Hg Tl Tl Tl Tl Rb Tl Rb Tl, ×1, 38.18, +11.4
Rb Tl Hg Hg Tl Tl Tl Rb Tl Tl Tl Tl, ×1, 38.08, +9.6
Rb Tl Hg Tl Rb Tl Tl Tl Tl Hg Tl Tl, ×1, 38.00, +40.4
Tl Tl Hg Hg Tl Tl Tl Rb Tl Tl Tl Rb, ×1, 38.32, +11.5
Tl Tl Hg Hg Tl Rb Tl Tl Tl Rb Tl Tl, ×1, 38.37, +16.5
Rb Tl Hg Tl Tl Tl Tl Hg Tl Rb Tl Tl, ×1, 38.07, +40.5
Rb Rb Hg Tl Tl Tl Tl Tl Tl Hg Tl Tl, ×1, 37.74, +35.4
Tl Rb Hg Tl Tl Tl Tl Tl Tl Hg Tl Rb, ×1, 37.93, +39.0
Tl Tl Hg Rb Tl Tl Tl Tl Tl Rb Tl Hg, ×1, 38.16, +33.7, left the framework
Tl Tl Tl Tl Tl Tl Hg Tl Tl Hg Rb Rb, ×1, 39.19, +32.1, left the framework
Rb Tl Tl Tl Tl Tl Hg Tl Tl Hg Rb Tl, ×1, 39.12, +32.7, left the framework
Tl Tl Tl Hg Rb Tl Hg Tl Rb Tl Tl Tl, ×1, 38.86, +22.7, left the framework
Rb Tl Rb Hg Tl Tl Hg Tl Tl Tl Tl Tl, ×1, 38.59, +19.3, left the framework
Rb Tl Tl Hg Tl Tl Hg Tl Tl Rb Tl Tl, ×1, 38.14, +40.7
Tl Rb Tl Tl Hg Tl Hg Tl Tl Rb Tl Tl, ×1, 39.11, +30.1, left the framework
Rb Tl Tl Tl Tl Rb Tl Tl Tl Hg Hg Tl, ×1, 39.29, +38.7, left the framework
Rb Tl Tl Tl Hg Tl Tl Tl Tl Hg Rb Tl, ×1, 39.07, +31.1, left the framework

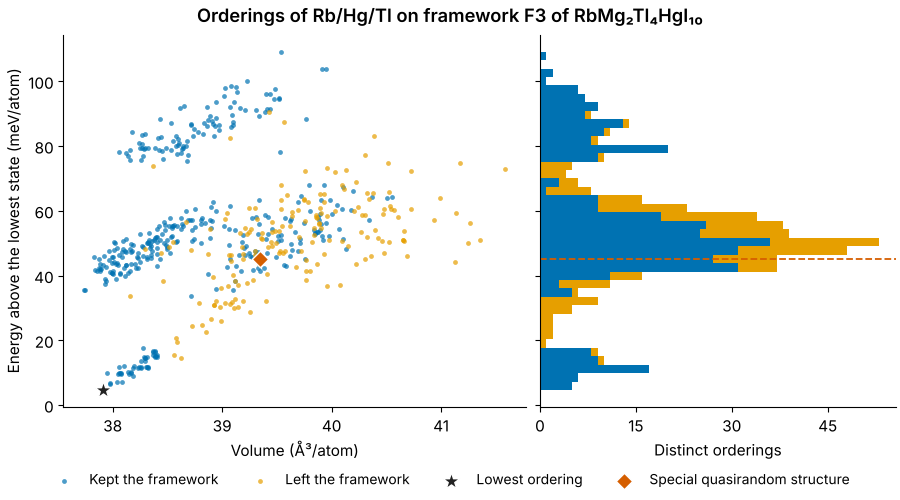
A sample of 547 orderings of Rb/Hg/Tl in the 36-atom cell of framework F3, weighted towards low energies, lies from +4.7 to +109.2 meV/atom once relaxed. The special quasirandom structure lies at +45.0. In 173 the atoms left the framework.
